# Isotope shifts of the vibrations: CsAl3HgH12, polymorph F1

The nominal charges in CsAl3HgH12 are Cs +1, Al +3, Hg +2 and H -1.

The state of this polymorph that was run is F1-1.

The modes are from r²SCAN+rVV10, in our DFT code.

Changing an isotope changes the masses and leaves the force constants alone, so the shifts show which atoms each line belongs to. The dynamical matrix was built again from the force constants that were calculated for the vibrations at Γ, with each of the elements below in turn given another mass, and modes were paired by the overlap of their eigenvectors. A star marks a pair whose squared overlap is under 0.7, where the new mass mixes neighbouring modes and the shift means little. The masses are physical constants.

| Element | Usual mass (amu) | Substituted mass (amu) |
| --- | --- | --- |
| H | 1.008 | 2.014 |

| cm⁻¹ | Symmetry | H's share (%), and shift with ²H (cm⁻¹) |
| --- | --- | --- |
| 30.4 | A | 2, -0.25 |
| 33.2 | A | 0, -0.05 |
| 35.8 | A | 1, -0.19 |
| 36.0 | A | 1, -0.17 |
| 43.5 | A | 1, -0.13 |
| 46.9 | A | 2, -0.44 |
| 48.3 | A | 2, -0.45 |
| 59.8 | A | 5, -1.36 |
| 62.8 | A | 3, -1.08 |
| 68.1 | A | 1, -0.31 |
| 71.2 | A | 4, -1.18 |
| 105.8 | A | 8, -4.26 |
| 132.1 | A | 88, -37.77 |
| 137.3 | A | 18, -4.43 |
| 151.9 | A | 29, -4.96* |
| 162.5 | A | 78, -48.36* |
| 182.3 | A | 94, -52.99 |
| 194.7 | A | 16, -8.61* |
| 220.2 | A | 39, -60.21* |
| 224.6 | A | 16, -7.66* |
| 233.0 | A | 55, -11.66* |
| 234.2 | A | 88, -66.30 |
| 247.9 | A | 11, -16.71* |
| 261.4 | A | 19, -9.14* |
| 267.5 | A | 25, -4.75* |
| 269.4 | A | 10, -6.99 |
| 274.4 | A | 7, -7.88 |
| 282.6 | A | 74, -83.51* |
| 308.4 | A | 96, -93.84* |
| 320.4 | A | 62, -84.44* |
| 327.1 | A | 14, -18.89* |
| 332.3 | A | 43, -10.49* |
| 334.4 | A | 42, -89.17* |
| 345.7 | A | 61, -27.91* |
| 376.9 | A | 12, -15.72 |
| 384.0 | A | 9, -13.26 |
| 398.7 | A | 95, -117.08 |
| 440.3 | A | 98, -129.47* |
| 490.2 | A | 95, -131.50 |
| 551.2 | A | 98, -157.56 |
| 561.1 | A | 97, -155.79 |
| 579.5 | A | 99, -166.89 |
| 590.9 | A | 98, -169.50 |
| 611.9 | A | 97, -172.89 |
| 614.0 | A | 96, -170.32 |
| 632.2 | A | 97, -175.51* |
| 637.0 | A | 97, -179.48 |
| 642.3 | A | 100, -188.88* |
| 672.5 | A | 96, -184.93 |
| 676.7 | A | 99, -195.58 |
| 678.1 | A | 94, -183.88 |
| 699.3 | A | 97, -195.79 |
| 725.5 | A | 96, -211.11* |
| 727.2 | A | 94, -190.24* |
| 742.4 | A | 97, -212.01 |
| 781.2 | A | 99, -225.85* |
| 790.4 | A | 99, -219.44* |
| 833.6 | A | 97, -237.00 |
| 838.8 | A | 92, -215.45 |
| 858.7 | A | 100, -251.15 |
| 920.9 | A | 95, -253.26 |
| 923.8 | A | 100, -270.14 |
| 953.2 | A | 97, -269.27 |
| 954.5 | A | 95, -263.60* |
| 962.7 | A | 97, -272.36* |
| 973.7 | A | 98, -275.89 |
| 987.9 | A | 97, -278.92 |
| 1018.8 | A | 95, -277.34 |
| 1026.0 | A | 95, -280.46 |
| 1068.4 | A | 99, -308.12 |
| 1079.4 | A | 99, -310.95 |
| 1109.3 | A | 99, -318.99 |
| 1118.9 | A | 99, -322.23 |
| 1213.2 | A | 96, -338.35 |
| 1238.0 | A | 96, -344.84 |
| 1331.6 | A | 100, -387.53 |
| 1351.9 | A | 100, -394.01 |
| 1403.2 | A | 99, -405.07 |
| 1419.6 | A | 99, -408.11 |
| 1479.0 | A | 100, -430.40 |
| 1487.7 | A | 100, -432.85 |
| 1525.4 | A | 97, -432.60* |
| 1543.6 | A | 99, -443.33* |
| 1566.2 | A | 98, -443.55 |
| 1588.7 | A | 99, -461.37 |
| 1598.4 | A | 99, -464.09 |
| 1623.6 | A | 97, -459.75 |
| 1650.9 | A | 99, -477.87 |
| 1669.6 | A | 99, -482.49 |
| 1685.2 | A | 98, -483.24 |
| 1691.9 | A | 97, -477.51 |
| 1693.5 | A | 98, -485.58 |
| 1769.9 | A | 99, -512.01 |
| 1847.9 | A | 99, -534.89 |
| 1853.2 | A | 99, -535.13 |
| 1919.4 | A | 100, -559.69 |
| 1948.9 | A | 100, -567.92 |
| 4270.1 | A | 100, -1249.26 |
| 4290.4 | A | 100, -1255.19 |

For a small change of mass, or a mode that the element dominates, and unless the mode mixes with a near one of its own symmetry, a shift is close to ω[√(1 − s(1 − m/m′)) − 1], where m and m′ are the two masses and s is the element's share of the kinetic energy. That is exact for a diatomic molecule, and for any mode to first order in the change of mass. For the mode at 4290 cm⁻¹ (A) with ²H that is 4290.4 × [√(1 − 1.000 × 0.4995) − 1] = -1255.19 cm⁻¹, against -1255.19 from the whole matrix. The shifts are harmonic, and leave out the change of volume and the disorder of a mixture of isotopes.

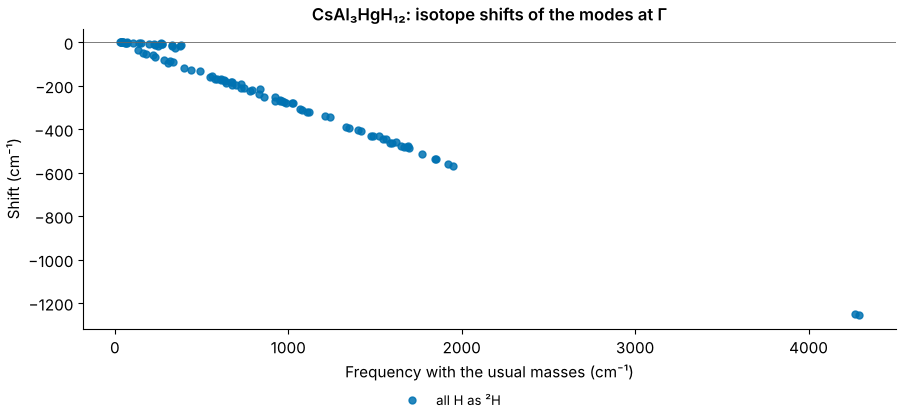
How far each real mode at Γ of polymorph F1 of CsAl3HgH12 moves when all atoms of one element are given another isotope's mass.
